# The orderings of Ca3Sc2P4O16 on framework F3

The nominal charges in Ca3Sc2P4O16 are Ca +2, Sc +3, P +5 and O -2. This lists ways in which its elements can be arranged on one framework, each relaxed, atoms and cell together. These energies come from a learned interatomic potential, not from DFT, and are for static structures at zero pressure.

Framework F3 was taken from state S5. In its cell of 50 atoms, Ca and Sc share sites, which gives 210 arrangements. With the shared sites taken as alike it has space group P1, and 2 symmetry operations map the cell on itself. Symmetry leaves 110 distinct ones, and all were relaxed.

The mean cell, in Å and degrees: a 8.988, b 9.188, c 9.727, α 109.5, β 106.2, γ 110.4
Its other atoms, in fractional coordinates:
P 0.286 0.252 0.218
P 0.256 0.272 0.672
P 0.374 0.923 0.882
P 0.926 0.375 0.893
P 0.785 0.753 0.719
P 0.757 0.774 0.175
P 0.875 0.425 0.386
P 0.428 0.876 0.393
O 0.406 0.248 0.662
O 0.904 0.721 0.825
O 0.251 0.961 0.773
O 0.587 0.060 0.470
O 0.331 0.268 0.084
O 0.209 0.370 0.593
O 0.935 0.308 0.010
O 0.829 0.401 0.519
O 0.802 0.929 0.819
O 0.792 0.866 0.347
O 0.562 0.081 0.960
O 0.930 0.250 0.751
O 0.876 0.254 0.295
O 0.755 0.377 0.842
O 0.599 0.603 0.631
O 0.596 0.592 0.100
O 0.916 0.757 0.179
O 0.404 0.217 0.322
O 0.744 0.457 0.278
O 0.084 0.559 0.968
O 0.834 0.770 0.587
O 0.709 0.864 0.087
O 0.434 0.807 0.507
O 0.321 0.897 0.011
O 0.307 0.428 0.319
O 0.300 0.361 0.845
O 0.061 0.585 0.458
O 0.428 0.753 0.249
O 0.374 0.751 0.790
O 0.258 0.880 0.344
O 0.100 0.106 0.134
O 0.093 0.092 0.595
The shared sites:
1 0.084 0.108 0.846
2 0.583 0.330 0.975
3 0.603 0.329 0.577
4 0.858 0.149 0.485
5 0.821 0.089 0.049
6 0.586 0.605 0.344
7 0.093 0.840 0.478
8 0.103 0.826 0.077
9 0.357 0.647 0.981
10 0.320 0.587 0.546

Each line gives the elements on the shared sites in that order, the space group before relaxing if it isn't P1, the number of arrangements that symmetry makes the same as this one, the relaxed volume in Å³/atom, and the energy in meV per atom above the lowest state of Ca3Sc2P4O16 that the search found. These are the 100 lowest of the 110, in no order.

Ca Ca Sc Ca Ca Ca Sc Sc Ca Sc, ×2, 12.77, +27.5
Ca Ca Ca Sc Sc Ca Ca Ca Sc Sc, ×1, 12.57, +17.7
Sc Ca Ca Sc Ca Sc Ca Ca Ca Sc, ×2, 12.72, +38.1
Ca Ca Sc Sc Ca Ca Ca Ca Sc Sc, ×2, 12.63, +30.6
Ca Ca Ca Ca Sc Ca Sc Sc Ca Sc, ×2, 12.53, +27.3
Ca Ca Ca Sc Ca Ca Sc Sc Sc Ca, ×2, 12.79, +47.3
Ca Sc Sc Sc Ca Ca Ca Ca Ca Sc, ×2, 13.01, +29.8
Ca Sc Ca Sc Sc Ca Ca Ca Ca Sc, ×2, 12.56, +25.8
Ca Sc Ca Sc Ca Ca Sc Ca Sc Ca, ×1, 13.19, +47.1
Ca Sc Ca Ca Sc Ca Sc Ca Ca Sc, ×1, 12.33, +33.2
Ca Sc Sc Ca Ca Ca Sc Ca Ca Sc, ×2, 12.72, +32.9
Ca Ca Ca Sc Sc Ca Ca Sc Ca Sc, ×2, 12.55, +10.7
Ca Ca Sc Sc Ca Ca Ca Sc Ca Sc, ×2, 12.61, +19.6
Sc Ca Sc Ca Ca Sc Ca Sc Ca Ca, ×1, 12.85, +32.3
Ca Ca Sc Sc Ca Sc Ca Ca Ca Sc, ×2, 12.82, +30.9
Sc Ca Ca Ca Ca Ca Sc Sc Ca Sc, ×2, 12.63, +35.9
Ca Ca Ca Sc Ca Sc Sc Sc Ca Ca, ×2, 12.66, +38.7
Ca Ca Ca Sc Sc Sc Ca Ca Ca Sc, ×2, 12.73, +21.0
Sc Ca Ca Sc Ca Ca Ca Ca Sc Sc, ×2, 12.66, +36.6
Sc Sc Ca Sc Ca Ca Ca Ca Ca Sc, ×2, 12.77, +30.3
Ca Sc Ca Ca Ca Sc Ca Sc Sc Ca, ×2, 12.67, +43.2
Sc Sc Ca Ca Ca Ca Sc Ca Ca Sc, ×2, 12.54, +42.4
Sc Ca Ca Ca Ca Ca Sc Ca Sc Sc, ×2, 12.89, +38.3
Ca Ca Ca Ca Sc Sc Sc Ca Ca Sc, ×2, 12.66, +34.8
Ca Ca Ca Sc Ca Sc Sc Ca Sc Ca, ×2, 12.89, +47.8
Ca Ca Sc Ca Ca Sc Sc Ca Ca Sc, ×2, 12.64, +47.5
Sc Ca Ca Sc Ca Ca Ca Sc Ca Sc, ×2, 12.60, +22.5
Sc Sc Ca Ca Ca Ca Sc Sc Ca Ca, ×2, 12.98, +47.1
Ca Sc Ca Ca Ca Sc Ca Ca Sc Sc, ×2, 12.83, +39.4
Ca Ca Sc Ca Ca Sc Sc Sc Ca Ca, ×2, 12.77, +22.9
Ca Ca Ca Ca Sc Sc Sc Sc Ca Ca, ×2, 12.72, +23.6
Sc Ca Ca Ca Ca Ca Sc Sc Sc Ca, ×2, 12.81, +47.9
Sc Ca Ca Sc Ca Ca Ca Sc Sc Ca, ×2, 12.76, +39.1
Ca Ca Ca Sc Sc Sc Ca Sc Ca Ca, ×2, 12.65, +19.6
Sc Ca Ca Ca Sc Ca Ca Sc Ca Sc, ×2, 12.74, +17.3
Ca Ca Ca Ca Ca Sc Ca Sc Sc Sc, ×2, 12.58, +31.8
Sc Ca Sc Ca Ca Ca Ca Sc Ca Sc, ×2, 12.86, +14.3
Ca Ca Sc Sc Ca Sc Ca Sc Ca Ca, ×2, 12.73, +32.0
Ca Sc Ca Ca Ca Sc Ca Sc Ca Sc, ×2, 12.62, +30.9
Sc Sc Ca Sc Ca Ca Ca Sc Ca Ca, ×2, 12.80, +35.6
Ca Sc Sc Ca Ca Ca Sc Sc Ca Ca, ×1, 13.05, +22.5
Sc Sc Ca Sc Ca Sc Ca Ca Ca Ca, ×2, 12.85, +47.1
Ca Ca Ca Sc Ca Ca Sc Sc Ca Sc, ×2, 12.79, +46.0
Sc Ca Sc Ca Ca Sc Ca Ca Ca Sc, ×2, 12.83, +24.6
Sc Ca Ca Ca Ca Sc Sc Sc Ca Ca, ×2, 12.81, +42.0
Sc Ca Ca Sc Ca Sc Ca Ca Sc Ca, ×1, 13.04, +39.4
Sc Ca Ca Ca Sc Sc Ca Ca Ca Sc, ×1, 12.71, +35.5
Ca Ca Ca Sc Ca Ca Sc Ca Sc Sc, ×2, 12.58, +45.9
Ca Ca Sc Ca Sc Ca Ca Sc Ca Sc, ×1, 12.62, +4.4
Ca Ca Sc Sc Ca Ca Ca Sc Sc Ca, ×1, 12.64, +33.5
Sc Ca Ca Sc Ca Sc Ca Sc Ca Ca, ×2, 12.54, +37.9
Ca Sc Ca Ca Ca Ca Ca Sc Sc Sc, ×2, 12.56, +23.0
Ca Sc Ca Sc Sc Ca Ca Sc Ca Ca, ×2, 12.61, +31.5
Ca Sc Sc Sc Ca Ca Ca Sc Ca Ca, ×2, 12.78, +37.3
Ca Sc Ca Sc Ca Ca Sc Ca Ca Sc, ×2, 12.67, +43.5
Sc Ca Ca Ca Ca Ca Ca Sc Sc Sc, ×2, 12.67, +31.1
Ca Ca Ca Ca Sc Sc Ca Sc Ca Sc, ×2, 12.66, +16.5
Ca Ca Ca Sc Ca Sc Ca Sc Sc Ca, ×2, 12.66, +46.7
Sc Ca Ca Sc Ca Ca Sc Ca Ca Sc, ×2, 12.71, +44.0
Ca Ca Sc Ca Ca Sc Ca Sc Ca Sc, ×2, 12.83, +15.5
Ca Sc Ca Sc Ca Sc Ca Sc Ca Ca, ×2, 12.70, +45.0
Sc Sc Ca Ca Ca Ca Ca Sc Ca Sc, ×2, 12.79, +24.4
Ca Sc Sc Ca Ca Sc Ca Ca Ca Sc, ×2, 12.86, +39.8
Ca Sc Ca Ca Ca Sc Sc Sc Ca Ca, ×2, 12.72, +39.9
Ca Sc Ca Sc Ca Sc Ca Ca Sc Ca, ×2, 12.85, +40.2
Ca Sc Ca Ca Sc Sc Ca Ca Ca Sc, ×2, 12.75, +34.4
Sc Sc Ca Ca Ca Ca Ca Ca Sc Sc, ×2, 12.80, +40.3
Ca Ca Ca Ca Sc Sc Ca Ca Sc Sc, ×2, 12.67, +28.9
Ca Ca Sc Ca Ca Sc Ca Ca Sc Sc, ×2, 12.66, +32.0
Ca Ca Ca Sc Sc Ca Sc Ca Ca Sc, ×2, 12.59, +29.3
Ca Ca Sc Ca Ca Ca Ca Sc Sc Sc, ×2, 12.61, +19.2
Sc Ca Ca Ca Ca Sc Ca Sc Ca Sc, ×2, 12.62, +25.9
Ca Ca Ca Ca Sc Ca Ca Sc Sc Sc, ×2, 12.57, +16.0
Ca Ca Sc Sc Ca Ca Sc Ca Ca Sc, ×2, 12.66, +36.2
Ca Sc Ca Sc Ca Ca Ca Sc Sc Ca, ×2, 12.75, +37.4
Ca Sc Ca Ca Sc Ca Ca Sc Ca Sc, ×2, 12.41, +18.1
Ca Sc Sc Ca Ca Ca Ca Sc Ca Sc, ×2, 12.83, +20.5
Sc Sc Ca Ca Ca Sc Ca Ca Ca Sc, ×2, 12.88, +32.2
Ca Sc Sc Ca Ca Ca Ca Ca Sc Sc, ×2, 13.11, +29.4
Ca Sc Ca Ca Ca Ca Sc Sc Sc Ca, ×2, 12.82, +45.6
Sc Ca Ca Ca Ca Sc Ca Ca Sc Sc, ×2, 12.98, +43.0
Ca Sc Ca Ca Ca Ca Sc Ca Sc Sc, ×2, 12.55, +48.3
Sc Sc Ca Ca Ca Sc Ca Sc Ca Ca, ×2, 12.78, +46.9
Ca Sc Ca Sc Ca Ca Ca Sc Ca Sc, ×2, 12.51, +24.4
Ca Ca Ca Sc Ca Ca Ca Sc Sc Sc, ×2, 12.53, +24.3
Sc Ca Ca Sc Ca Sc Sc Ca Ca Ca, ×2, 12.97, +47.5
Ca Ca Sc Sc Ca Ca Sc Sc Ca Ca, ×2, 12.92, +35.3
Ca Ca Ca Ca Ca Ca Sc Sc Sc Sc, ×2, 12.44, +38.2
Ca Sc Ca Ca Ca Ca Sc Sc Ca Sc, ×2, 12.71, +37.9
Ca Sc Ca Sc Ca Ca Ca Ca Sc Sc, ×2, 12.75, +30.7
Sc Sc Ca Ca Ca Ca Ca Sc Sc Ca, ×2, 12.73, +33.0
Ca Sc Ca Ca Sc Sc Ca Sc Ca Ca, ×2, 12.89, +35.0
Ca Sc Ca Ca Ca Sc Sc Ca Ca Sc, ×2, 12.66, +48.1
Ca Sc Sc Ca Ca Sc Ca Sc Ca Ca, ×2, 12.98, +26.9
Ca Ca Sc Ca Ca Sc Ca Sc Sc Ca, ×2, 12.66, +33.6
Ca Ca Ca Sc Ca Sc Ca Sc Ca Sc, ×2, 12.66, +24.9
Ca Ca Ca Ca Sc Sc Ca Sc Sc Ca, ×2, 12.71, +24.3
Ca Ca Ca Ca Ca Sc Sc Sc Ca Sc, ×2, 12.61, +34.6
Ca Ca Ca Sc Ca Sc Ca Ca Sc Sc, ×2, 12.83, +34.2
Ca Sc Ca Sc Ca Sc Ca Ca Ca Sc, ×2, 12.77, +33.7

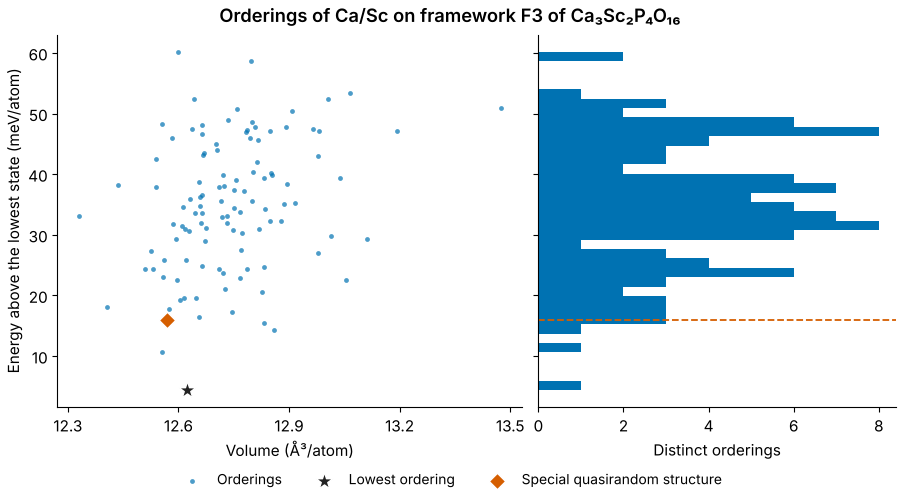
The 110 distinct orderings of Ca/Sc in the 50-atom cell of framework F3 lie from +4.4 to +60.2 meV/atom once relaxed. The special quasirandom structure lies at +16.0. The mean over all arrangements is +34.9.
